# The vibrations of ZrBClO3

The nominal charges in ZrBClO3 are Zr +4, B +3, Cl -1 and O -2. These are the harmonic vibrations of its low states, in a learned interatomic potential.

## S1, at 0.0 meV/atom

Harmonic phonons, in a supercell of 48 atoms: the mean frequency is 14.12 THz and the highest 45.67 THz.
At Γ, in THz: 0.00 0.00 0.00 2.88 3.06 3.08 3.13 3.16 3.31 3.34 3.58 3.59 3.60 4.42 4.80 4.90 5.06 5.11 5.18 5.23 5.44 5.57 6.47 6.55 6.56 6.69 6.94 7.01 7.66 7.73 7.85 8.07 8.07 8.18 8.36 8.70 8.80 9.16 9.38 9.79 11.11 11.16 11.25 11.43 12.39 13.06 14.29 14.30 16.95 17.18 18.51 18.54 19.87 19.98 20.08 20.45 22.44 22.49 22.57 23.78 32.32 32.58 32.59 32.95 34.85 34.97 36.34 36.49 40.90 41.63 42.40 45.67
This small supercell only interpolates most wave vectors, so imaginary modes in it are weak evidence of instability. They came out at q = (0, 0.5, 0), 1.08i THz.
On the mesh, 0.1% of the modes came out below 0.3i THz. Imaginary modes count as real in what follows.
The zero-point energy is 87.6 meV/atom. The vibrational free energy is 58.5 meV/atom at 300 K and -142.5 at 900 K, with entropies of 2.35 and 5.07 k per atom.

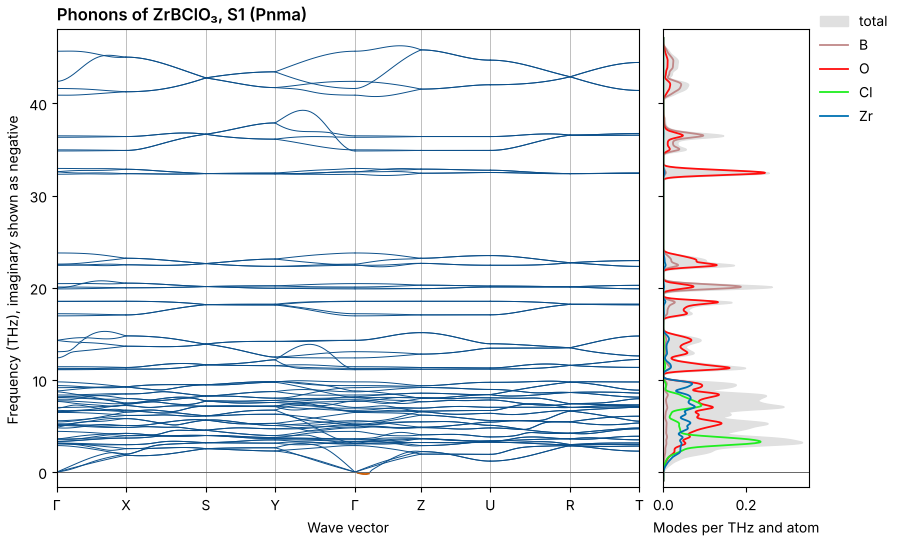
The phonon dispersion of S1, the lowest state, and its density of states by element, from finite displacements in a supercell of 768 atoms in the learned potential, with no splitting of longitudinal and transverse optical modes at Γ. A branch dips to 0.22i THz, but only where it is interpolated: at the wave vectors that the supercell holds, none is imaginary. The search's smaller supercell had given 1.08i THz at q = (0, 0.5, 0), which this one doesn't bear out. The top tenth of the frequency range, which ends near 46.2 THz, is 71% B and 29% O by kinetic energy, and the lowest 15% of the modes are 55% Cl, 22% Zr and 19% O.

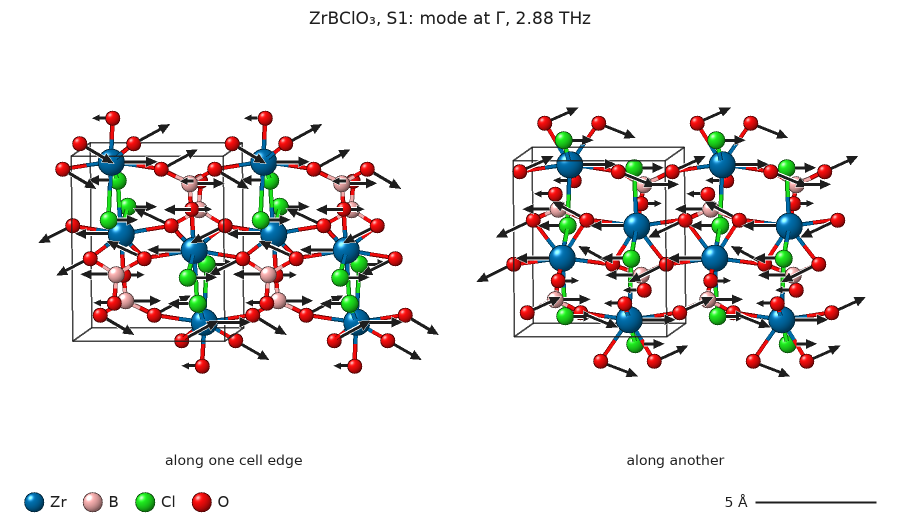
The lowest optical mode at Γ, in S1: 2.88 THz (96 cm⁻¹). By kinetic energy it is 60% Zr and 26% O. The arrows give the atoms' displacements, much enlarged and seen along two edges of the cell. Those under 15% of the largest are left out.

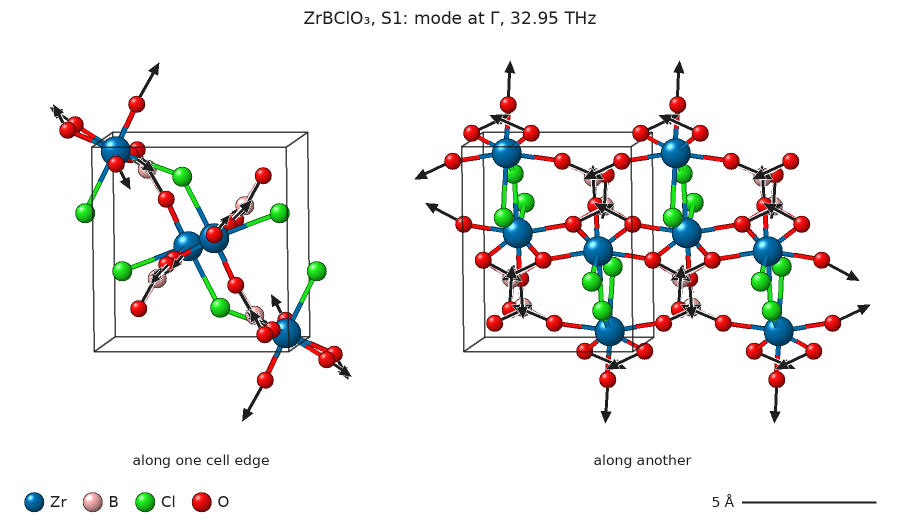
The mode at Γ in which O carries most of the motion, in S1: 32.95 THz (1099 cm⁻¹). By kinetic energy it is 99% O. The arrows give the atoms' displacements, much enlarged and seen along two edges of the cell. Those under 15% of the largest are left out.

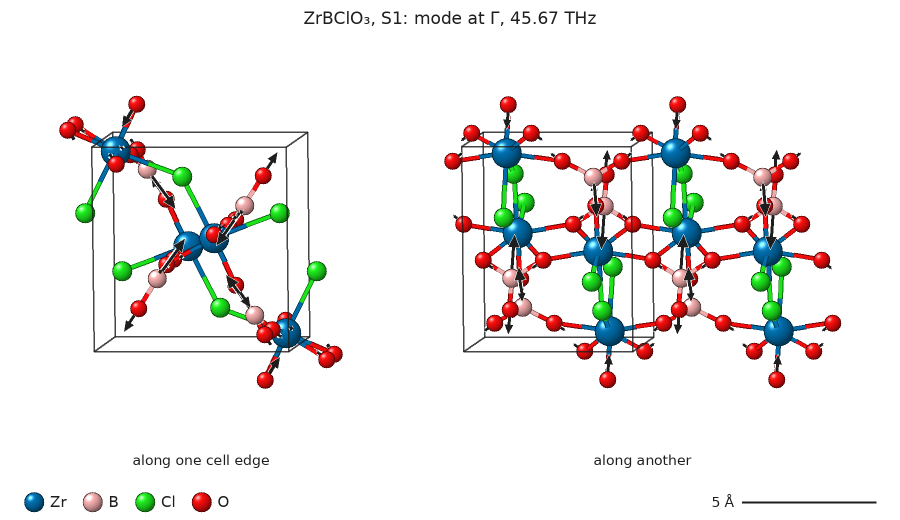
The highest mode at Γ, in S1: 45.67 THz (1523 cm⁻¹). By kinetic energy it is 69% B and 30% O. The arrows give the atoms' displacements, much enlarged and seen along two edges of the cell. Those under 15% of the largest are left out.

## S2, at +18.8 meV/atom

Harmonic phonons, in a supercell of 48 atoms: the mean frequency is 14.28 THz and the highest 41.47 THz.
At Γ, in THz: 0.00 0.00 0.00 1.67 1.72 1.82 2.29 2.51 2.65 2.70 2.74 2.90 3.26 3.54 4.54 4.96 5.85 5.86 5.91 6.05 6.55 6.59 6.65 7.02 7.07 7.34 7.98 8.32 8.51 8.72 8.81 10.05 10.64 11.01 11.15 11.21 11.34 11.36 12.04 12.07 12.46 12.52 12.52 12.69 13.01 13.02 14.04 14.10 15.81 16.15 18.66 18.89 20.52 20.68 20.83 21.64 21.72 21.89 22.55 22.96 29.87 30.25 30.37 30.86 34.71 35.18 36.50 37.10 39.06 39.09 40.02 40.02
This small supercell only interpolates most wave vectors, so imaginary modes in it are weak evidence of instability. They came out at q = (0, 0, 0.5), 2.58i THz; q = (0, 0.5, 0), 1.25i THz.
On the mesh, 0.9% of the modes came out below 0.3i THz. Imaginary modes count as real in what follows.
The zero-point energy is 88.8 meV/atom. The vibrational free energy is 60.4 meV/atom at 300 K and -135.8 at 900 K, with entropies of 2.26 and 4.97 k per atom.

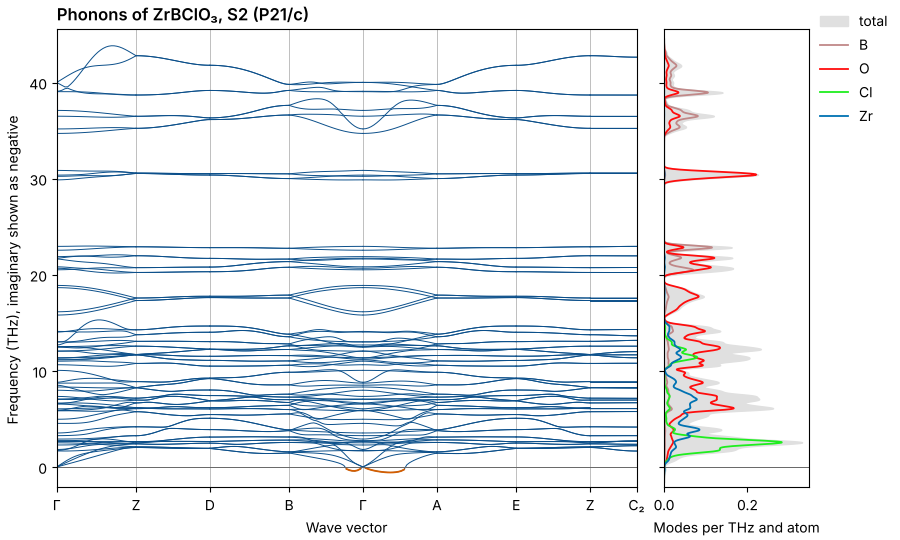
The phonon dispersion of S2, at +18.8 meV/atom, and its density of states by element, from finite displacements in a supercell of 768 atoms in the learned potential, with no splitting of longitudinal and transverse optical modes at Γ. A branch dips to 0.57i THz, but only where it is interpolated: at the wave vectors that the supercell holds, none is imaginary. The search's smaller supercell had given 2.58i THz at q = (0, 0, 0.5), which this one doesn't bear out. The top tenth of the frequency range, which ends near 43.8 THz, is 73% B and 27% O by kinetic energy, and the lowest 15% of the modes are 73% Cl and 17% Zr.

## S3, at +21.9 meV/atom

Harmonic phonons, in a supercell of 48 atoms: the mean frequency is 14.20 THz and the highest 44.54 THz.
At Γ, in THz: 0.00 0.00 0.00 2.35 2.63 2.72 3.45 3.46 3.99 4.39 4.46 4.69 4.70 5.00 5.19 5.39 5.44 5.50 5.78 5.80 6.18 6.36 6.74 6.91 7.02 7.18 7.28 7.39 7.77 8.27 8.30 8.34 8.37 8.79 9.11 9.20 9.23 9.54 9.78 10.17 11.33 11.33 11.35 12.66 12.87 13.22 15.71 15.96 17.37 17.39 17.91 18.11 19.34 19.46 19.71 20.06 21.93 22.12 22.28 23.91 29.94 29.97 30.13 30.29 35.08 35.26 35.67 36.61 41.64 42.55 43.39 44.54
This small supercell only interpolates most wave vectors, so imaginary modes in it are weak evidence of instability. They came out at q = (0, 0, 0.5), 0.66i THz.
On the mesh, 0.1% of the modes came out below 0.3i THz. Imaginary modes count as real in what follows.
The zero-point energy is 88.1 meV/atom. The vibrational free energy is 61.6 meV/atom at 300 K and -132.4 at 900 K, with entropies of 2.21 and 4.93 k per atom.

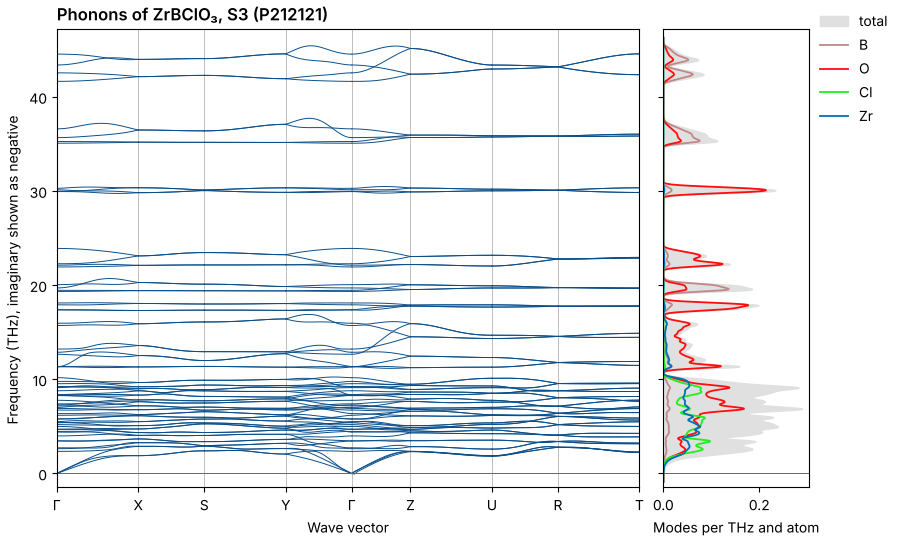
The phonon dispersion of S3, at +21.9 meV/atom, and its density of states by element, from finite displacements in a supercell of 768 atoms in the learned potential, with no splitting of longitudinal and transverse optical modes at Γ. No branch is imaginary by more than 0.1i THz. The search's smaller supercell had given 0.66i THz at q = (0, 0, 0.5), which this one doesn't bear out. The top tenth of the frequency range, which ends near 45.4 THz, is 72% B and 28% O by kinetic energy, and the lowest 15% of the modes are 38% Cl, 33% Zr and 25% O.
